# Field gradients at the nuclei: Hf8GaMo4, polymorph F3

Hf8GaMo4 is treated as an alloy, with no charges.

A nucleus with a spin above 1/2 isn't spherical, so its energy depends on its direction in the gradient of the electric field at its site. That gradient is a traceless tensor, zero at a cubic site, and comes mostly from the atom's own p and d electrons close to the nucleus. It is therefore a sensitive mark of how a site is bonded. Its principal values are ordered so that |Vxx| ≤ |Vyy| ≤ |Vzz|, and it is described by Vzz and the asymmetry η = |Vxx − Vyy|/|Vzz|. The sign of Vzz means little where η is near 1.

VASP finds the tensor from the all-electron density that the PAW method rebuilds inside each atom. The structures are held as they were relaxed in r²SCAN+rVV10, and the dispersion term, which hardly touches the density, is left out here. Each run is made in r²SCAN and again in LAK, a meta-GGA of another design, and the difference is the error bar. Each functional has its own zero of total energy, so the two energies can't be compared. The bar shows how far a value hangs on the functional, and leaves out the error of the structure, vibrations and spin–orbit coupling. Like atoms' values are averaged. A gradient under 0.005×10²¹ V/m² is within the numerical noise, and gets no η or coupling.

The coupling C_Q = eQVzz/h sets the levels of H = h C_Q [3Iz² − I(I + 1) + η(Ix² − Iy²)]/(4I(2I − 1)), whose transitions in no magnetic field are the lines of quadrupole resonance. Nuclear constants, which are inputs: ⁶⁹Ga, spin 3/2, Q = 171 mb; ⁹⁵Mo, spin 5/2, Q = -22 mb; ¹⁷⁷Hf, spin 7/2, Q = 3370 mb.

Ordering of polymorph F3: F3-1, P1, 52 atoms, standing for orderings with 100% of the polymorph's weight at 300 K. Taken as metals: Hf8GaMo4, HfMo2, Hf, Hf2Ga. Within 0.1 Å F3-1 has the symmetry C2, so small splittings between sites which that makes alike may be left over from the relaxation.

For reference, HfMo2, Hf and Hf2Ga are relaxed in the same way and put through the same calculation. They made up the lowest mixture of competing phases at 0 K in the learned potential of the structure search. DFT may favour another mixture, so a sample that split could hold other phases, with other spectra.

## Hf8GaMo4, polymorph F3, ordering F3-1

Within 0.02 Å its space group is P1, and its cell of 52 atoms has these vectors in Å, which fix x, y and z: a₁ = (9.1713, -0.0037, -0.0022); a₂ = (-0.0132, 10.5424, 0.0102); a₃ = (-0.0056, -2.4365, 10.3452). Each atom's number in VASP's tables for this cell (a supercell has its own), its site and its fractional coordinates are:

```
  1 Ga1   0.11396 0.49925 0.49963
  2 Ga2   0.61397 0.49956 0.74943
  3 Ga1   0.11400 0.49927 0.99966
  4 Ga2   0.61403 0.49946 0.24941
  5 Mo1   0.08591 0.99897 0.12372
  6 Mo2   0.33798 0.99953 0.49958
  7 Mo3   0.08588 0.99958 0.37521
  8 Mo4   0.12902 0.49974 0.24977
  9 Mo5   0.58586 0.99919 0.37387
 10 Mo6   0.83801 0.99939 0.74961
 11 Mo7   0.58587 0.99983 0.62535
 12 Mo8   0.62907 0.50097 0.49986
 13 Mo1   0.08588 0.99900 0.62373
 14 Mo2   0.33801 0.99953 0.99959
 15 Mo3   0.08590 0.99958 0.87522
 16 Mo4   0.12909 0.49962 0.74984
 17 Mo5   0.58592 0.99936 0.87388
 18 Mo6   0.83800 0.99937 0.24961
 19 Mo7   0.58585 0.99992 0.12537
 20 Mo8   0.62913 0.50135 0.99987
 21 Hf1   0.00297 0.26136 0.31130
 22 Hf2   0.17208 0.25650 0.55898
 23 Hf3   0.00194 0.73688 0.18723
 24 Hf4   0.33324 0.85459 0.21651
 25 Hf5   0.37092 0.42085 0.36088
 26 Hf6   0.33399 0.14416 0.28264
 27 Hf7   0.17113 0.74274 0.44031
 28 Hf8   0.37114 0.57776 0.63784
 29 Hf9   0.50320 0.26169 0.56148
 30 Hf10  0.67205 0.25695 0.80936
 31 Hf11  0.50168 0.73717 0.43741
 32 Hf12  0.83317 0.85424 0.46655
 33 Hf13  0.87016 0.42044 0.61016
 34 Hf14  0.83400 0.14375 0.53260
 35 Hf15  0.67120 0.74315 0.69055
 36 Hf16  0.87195 0.57744 0.88712
 37 Hf1   0.00292 0.26136 0.81131
 38 Hf2   0.17212 0.25645 0.05903
 39 Hf3   0.00197 0.73689 0.68725
 40 Hf4   0.33330 0.85475 0.71652
 41 Hf5   0.37100 0.42091 0.86094
 42 Hf6   0.33394 0.14421 0.78264
 43 Hf7   0.17114 0.74268 0.94022
 44 Hf8   0.37120 0.57766 0.13786
 45 Hf9   0.50312 0.26184 0.06141
 46 Hf10  0.67208 0.25682 0.30924
 47 Hf11  0.50181 0.73743 0.93737
 48 Hf12  0.83313 0.85432 0.96656
 49 Hf13  0.87023 0.42056 0.11014
 50 Hf14  0.83414 0.14381 0.03268
 51 Hf15  0.67118 0.74317 0.19065
 52 Hf16  0.87188 0.57734 0.38717
```

| Site | Atoms in the cell | Neighbours (within 1.2 times either atom's nearest, as they are or scaled by covalent radii, with no atom but hydrogen between; a cation among anions lists only those) |
| --- | --- | --- |
| Ga1 | 2 | 2 Mo at 2.66 Å; 8 Hf at 2.74–3.01 Å |
| Ga2 | 2 | 2 Mo at 2.66 Å; 8 Hf at 2.74–3.01 Å |
| Mo1 | 2 | 4 Mo at 2.64–2.67 Å; 8 Hf at 3.02–3.11 Å |
| Mo2 | 2 | 4 Mo at 2.64–2.66 Å; 8 Hf at 3.04–3.09 Å |
| Mo3 | 2 | 4 Mo at 2.64–2.67 Å; 8 Hf at 3.02–3.12 Å |
| Mo4 | 2 | 2 Ga at 2.66 Å; 8 Hf at 2.73–2.97 Å |
| Mo5 | 2 | 4 Mo at 2.64–2.67 Å; 8 Hf at 3.02–3.11 Å |
| Mo6 | 2 | 4 Mo at 2.64–2.66 Å; 8 Hf at 3.04–3.09 Å |
| Mo7 | 2 | 4 Mo at 2.64–2.67 Å; 8 Hf at 3.02–3.12 Å |
| Mo8 | 2 | 2 Ga at 2.66 Å; 8 Hf at 2.73–2.98 Å |
| Hf1 | 2 | 4 Mo at 2.97–3.11 Å; 1 Ga at 3.00 Å; 9 Hf at 3.04–3.46 Å |
| Hf2 | 2 | 1 Ga at 2.82 Å; 4 Mo at 2.91–3.06 Å; 8 Hf at 3.04–3.52 Å |
| Hf3 | 2 | 4 Mo at 2.97–3.12 Å; 1 Ga at 3.01 Å; 9 Hf at 3.03–3.46 Å |
| Hf4 | 2 | 8 Hf at 2.87–3.33 Å; 6 Mo at 3.02–3.05 Å |
| Hf5 | 2 | 2 Mo at 2.73–2.81 Å; 2 Ga at 2.74–2.80 Å; 8 Hf at 2.86–3.52 Å |
| Hf6 | 2 | 8 Hf at 2.86–3.32 Å; 6 Mo at 3.02–3.05 Å |
| Hf7 | 2 | 1 Ga at 2.83 Å; 4 Mo at 2.91–3.05 Å; 8 Hf at 3.03–3.53 Å |
| Hf8 | 2 | 2 Mo at 2.73–2.81 Å; 2 Ga at 2.74–2.80 Å; 8 Hf at 2.87–3.53 Å |
| Hf9 | 2 | 4 Mo at 2.98–3.11 Å; 1 Ga at 3.00 Å; 9 Hf at 3.04–3.47 Å |
| Hf10 | 2 | 1 Ga at 2.82 Å; 4 Mo at 2.92–3.06 Å; 8 Hf at 3.03–3.52 Å |
| Hf11 | 2 | 4 Mo at 2.96–3.12 Å; 1 Ga at 3.01 Å; 9 Hf at 3.03–3.46 Å |
| Hf12 | 2 | 8 Hf at 2.87–3.33 Å; 6 Mo at 3.02–3.05 Å |
| Hf13 | 2 | 2 Mo at 2.73–2.82 Å; 2 Ga at 2.74–2.80 Å; 8 Hf at 2.86–3.52 Å |
| Hf14 | 2 | 8 Hf at 2.86–3.32 Å; 6 Mo at 3.02–3.05 Å |
| Hf15 | 2 | 1 Ga at 2.83 Å; 4 Mo at 2.90–3.05 Å; 8 Hf at 3.03–3.53 Å |
| Hf16 | 2 | 2 Mo at 2.73–2.80 Å; 2 Ga at 2.74–2.80 Å; 8 Hf at 2.87–3.53 Å |

The main run is in r²SCAN, on a 5×4×4 mesh of k-points. Its settings, its last cycles and its gradients are:

```
ENCUT = 600
LASPH = True
EDIFF = 1.0399999999999999e-05
ISMEAR = 0
SIGMA = 0.1
METAGGA = R2SCAN
LEFG = True

       N       E                     dE             d eps       ncg     rms          rms(c)
DAV:  15    -0.201593459700E+04    0.96482E-04   -0.14391E-03 50700   0.134E-01    0.221E-01
DAV:  16    -0.201593460542E+04   -0.84176E-05   -0.29976E-04 42600   0.726E-02    0.286E-01
DAV:  17    -0.201593460446E+04    0.95963E-06   -0.65640E-05 37740   0.288E-02
   1 F= -.20159346E+04 E0= -.20158241E+04  d E =-.220980E+00

Electric field gradients (V/A^2)
---------------------------------------------------------------------
 ion       V_xx      V_yy      V_zz      V_xy      V_xz      V_yz
---------------------------------------------------------------------
   1     -11.436    32.883   -21.447     0.927    -0.289    36.646
   2     -11.284    33.049   -21.764     0.894    -0.011    36.709
   3     -11.308    33.103   -21.795     0.861    -0.203    36.765
   4     -11.510    32.981   -21.471     0.876    -0.063    36.652
   5      23.521   -44.161    20.640     3.945   -10.352   -24.511
   6      45.891   -51.855     5.964    -0.365     0.150   -20.333
   7      23.946   -44.386    20.439    -4.457    10.875   -24.307
   8      90.931    21.635  -112.566    -0.542    -1.023   -12.619
   9      23.547   -44.342    20.795     4.279   -10.414   -24.296
  10      45.846   -51.832     5.986     0.023     0.823   -20.281
  11      23.918   -44.196    20.278    -4.060    10.794   -24.623
  12      90.856    21.705  -112.562    -3.466     1.155   -12.737
  13      23.534   -44.144    20.610     3.936   -10.386   -24.602
  14      45.941   -51.899     5.958    -0.398     0.222   -20.244
  15      23.896   -44.316    20.420    -4.443    10.856   -24.402
  16      90.765    21.646  -112.411    -0.405    -1.222   -12.725
  17      23.518   -44.277    20.759     4.331   -10.487   -24.323
  18      45.791   -51.820     6.029    -0.029     0.953   -20.250
  19      24.028   -44.224    20.197    -4.077    10.784   -24.533
  20      90.801    21.589  -112.390    -3.919     0.976   -12.629
  21     144.709  -111.151   -33.558   -56.399    -3.186    45.111
  22      67.939   -84.827    16.889    57.653    47.510   -64.600
  23     145.062  -108.973   -36.089    58.560     4.049    48.328
  24     -95.494   210.562  -115.068    46.352   -22.502    43.668
  25    -154.844   153.387     1.457    31.353    48.236    65.738
  26     -97.160   211.914  -114.753   -44.972    21.182    44.400
  27      67.507   -84.769    17.263   -58.479   -50.783   -66.691
  28    -154.041   147.458     6.583   -35.541   -49.753    65.260
  29     143.729  -110.642   -33.087   -56.890    -4.570    45.295
  30      69.101   -85.086    15.985    55.889    45.786   -64.524
  31     145.700  -109.169   -36.531    57.881     2.487    48.323
  32     -94.187   209.568  -115.380    47.521   -21.943    42.931
  33    -155.681   156.177    -0.496    28.464    47.992    63.082
  34     -98.486   213.023  -114.537   -43.613    21.544    45.171
  35      66.412   -84.491    18.079   -59.893   -51.890   -66.843
  36    -153.303   144.678     8.625   -38.644   -50.175    67.936
  37     144.921  -111.176   -33.745   -56.293    -2.922    45.367
  38      67.867   -84.675    16.807    57.439    47.147   -64.819
  39     144.930  -108.797   -36.133    58.634     3.849    48.224
  40     -95.558   210.743  -115.185    46.452   -22.333    43.221
  41    -154.857   152.680     2.176    31.725    48.124    65.799
  42     -96.943   211.781  -114.838   -45.281    20.909    44.098
  43      67.421   -84.715    17.293   -58.554   -50.245   -67.032
  44    -154.189   147.305     6.884   -35.921   -50.135    65.449
  45     144.464  -111.160   -33.304   -56.484    -4.990    45.025
  46      69.036   -84.872    15.836    56.316    45.954   -64.590
  47     145.216  -109.035   -36.181    58.174     2.010    48.166
  48     -94.283   209.727  -115.444    47.682   -21.875    43.055
  49    -155.840   156.142    -0.302    28.518    47.892    62.855
  50     -98.421   212.847  -114.426   -43.658    21.478    44.943
  51      66.388   -84.283    17.895   -60.112   -52.054   -67.037
  52    -153.378   144.915     8.462   -38.347   -50.306    67.724
```

The run in LAK gave nothing, since it ran out of time.

At Hf14, atom 34 of the table, the tensor's principal values are -83.78, -140.32 and 224.11 V/Å². As 1 V/Å² is 10²⁰ V/m², Vzz = 22.411×10²¹ V/m², and η = |-8.378 − (-14.032)|/22.411 = 0.25. Its coupling is C_Q = eQVzz/h = 0.02418 × (3370) × (22.411) = 1826.161 MHz.

| Site | Atoms | Vzz (10²¹ V/m²) | η |
| --- | --- | --- | --- |
| Ga1 | 2 | +5.144 | 0.56 |
| Ga2 | 2 | +5.144 | 0.56 |
| Mo1 | 2 | -5.241 | 0.44 |
| Mo2 | 2 | -5.829 | 0.58 |
| Mo3 | 2 | -5.249 | 0.45 |
| Mo4 | 2 | -11.368 | 0.60 |
| Mo5 | 2 | -5.240 | 0.44 |
| Mo6 | 2 | -5.822 | 0.57 |
| Mo7 | 2 | -5.252 | 0.45 |
| Mo8 | 2 | -11.367 | 0.60 |
| Hf1 | 2 | +15.749 | 0.79 |
| Hf2 | 2 | -14.148 | 0.39 |
| Hf3 | 2 | +15.895 | 0.79 |
| Hf4 | 2 | +22.223 | 0.27 |
| Hf5 | 2 | +18.410 | 0.84 |
| Hf6 | 2 | +22.327 | 0.25 |
| Hf7 | 2 | -14.450 | 0.39 |
| Hf8 | 2 | +18.111 | 0.87 |
| Hf9 | 2 | +15.721 | 0.79 |
| Hf10 | 2 | -14.038 | 0.39 |
| Hf11 | 2 | +15.889 | 0.79 |
| Hf12 | 2 | +22.152 | 0.27 |
| Hf13 | 2 | +18.384 | 0.85 |
| Hf14 | 2 | +22.411 | 0.25 |
| Hf15 | 2 | -14.558 | 0.39 |
| Hf16 | 2 | +18.189 | 0.86 |

| Site | Nucleus | C_Q (MHz) | Lines with no applied or hyperfine field (MHz) |
| --- | --- | --- | --- |
| Ga1 | ⁶⁹Ga | +21.27 | 11.17 |
| Ga2 | ⁶⁹Ga | +21.27 | 11.17 |
| Mo1 | ⁹⁵Mo | +2.79 | 0.50, 0.81 |
| Mo2 | ⁹⁵Mo | +3.10 | 0.61, 0.88 |
| Mo3 | ⁹⁵Mo | +2.79 | 0.50, 0.81 |
| Mo4 | ⁹⁵Mo | +6.05 | 1.21, 1.71 |
| Mo5 | ⁹⁵Mo | +2.79 | 0.50, 0.81 |
| Mo6 | ⁹⁵Mo | +3.10 | 0.61, 0.88 |
| Mo7 | ⁹⁵Mo | +2.79 | 0.50, 0.81 |
| Mo8 | ⁹⁵Mo | +6.05 | 1.21, 1.71 |
| Hf1 | ¹⁷⁷Hf | +1283.3 | 206.3, 167.1, 256.7 |
| Hf2 | ¹⁷⁷Hf | -1152.9 | 118.8, 155.2, 243.2 |
| Hf3 | ¹⁷⁷Hf | +1295.2 | 208.0, 168.6, 259.1 |
| Hf4 | ¹⁷⁷Hf | +1810.9 | 159.0, 250.2, 385.3 |
| Hf5 | ¹⁷⁷Hf | +1500.2 | 251.5, 196.2, 297.4 |
| Hf6 | ¹⁷⁷Hf | +1819.3 | 156.8, 252.2, 387.4 |
| Hf7 | ¹⁷⁷Hf | -1177.5 | 121.4, 158.5, 248.4 |
| Hf8 | ¹⁷⁷Hf | +1475.8 | 254.6, 193.8, 290.6 |
| Hf9 | ¹⁷⁷Hf | +1281.0 | 205.5, 166.7, 256.4 |
| Hf10 | ¹⁷⁷Hf | -1143.9 | 118.2, 154.0, 241.2 |
| Hf11 | ¹⁷⁷Hf | +1294.7 | 208.7, 168.6, 258.8 |
| Hf12 | ¹⁷⁷Hf | +1805.1 | 158.3, 249.5, 384.0 |
| Hf13 | ¹⁷⁷Hf | +1498.0 | 253.4, 196.1, 296.4 |
| Hf14 | ¹⁷⁷Hf | +1826.2 | 157.5, 253.1, 388.8 |
| Hf15 | ¹⁷⁷Hf | -1186.2 | 122.4, 159.7, 250.2 |
| Hf16 | ¹⁷⁷Hf | +1482.1 | 253.0, 194.3, 292.6 |

## HfMo2, a competing phase

Within 0.02 Å its space group is Fd-3m, and its cell of 6 atoms has these vectors in Å, which fix x, y and z: a₁ = (0.0000, 3.7631, 3.7631); a₂ = (3.7631, 0.0000, 3.7631); a₃ = (3.7631, 3.7631, 0.0000). Each atom's number in VASP's tables for this cell (a supercell has its own), its site and its fractional coordinates are:

```
  1 Mo1   0.62500 0.62500 0.62500
  2 Mo1   0.12500 0.62500 0.62500
  3 Mo1   0.62500 0.12500 0.62500
  4 Mo1   0.62500 0.62500 0.12500
  5 Hf1   0.00000 0.00000 0.00000
  6 Hf1   0.25000 0.25000 0.25000
```

| Site | Atoms in the cell | Neighbours (within 1.2 times either atom's nearest, as they are or scaled by covalent radii, with no atom but hydrogen between; a cation among anions lists only those) |
| --- | --- | --- |
| Mo1 | 4 | 6 Mo at 2.66 Å; 6 Hf at 3.12 Å |
| Hf1 | 2 | 12 Mo at 3.12 Å; 4 Hf at 3.26 Å |

The main run is in r²SCAN, on a 10×10×10 mesh of k-points. Its settings, its last cycles and its gradients are:

```
ENCUT = 600
LASPH = True
EDIFF = 1.2e-06
ISMEAR = 0
SIGMA = 0.1
METAGGA = R2SCAN
LEFG = True

       N       E                     dE             d eps       ncg     rms          rms(c)
DAV:   9    -0.204322686371E+03   -0.24130E-05   -0.29397E-05  5744   0.311E-02    0.173E-01
DAV:  10    -0.204322684875E+03    0.14957E-05   -0.62313E-06  4992   0.160E-02    0.221E-02
DAV:  11    -0.204322685209E+03   -0.33361E-06   -0.65917E-07  3688   0.907E-03
   1 F= -.20432269E+03 E0= -.20431538E+03  d E =-.146028E-01

Electric field gradients (V/A^2)
---------------------------------------------------------------------
 ion       V_xx      V_yy      V_zz      V_xy      V_xz      V_yz
---------------------------------------------------------------------
   1      -0.000    -0.000     0.000     5.681     5.681     5.681
   2      -0.001     0.000     0.000    -5.678    -5.678     5.681
   3       0.000    -0.001     0.000    -5.678     5.681    -5.678
   4       0.000     0.000    -0.001     5.681    -5.678    -5.678
   5      -0.000    -0.000     0.000     0.003     0.004     0.004
   6      -0.000    -0.000     0.000     0.003     0.004     0.004
```

For an error bar it is repeated in LAK, on a 10×10×10 mesh of k-points. Its settings, its last cycles and its gradients are:

```
ENCUT = 600
LASPH = True
EDIFF = 1.2e-06
ISMEAR = 0
SIGMA = 0.1
METAGGA = LAK
LEFG = True

       N       E                     dE             d eps       ncg     rms          rms(c)
DAV:   8     0.151139356232E+03   -0.23072E-04   -0.71066E-05  7568   0.525E-02    0.155E-01
DAV:   9     0.151139352987E+03   -0.32448E-05   -0.12433E-05  5584   0.221E-02    0.107E-01
DAV:  10     0.151139352916E+03   -0.70529E-07   -0.13145E-06  3808   0.126E-02
   1 F= 0.15113935E+03 E0= 0.15114573E+03  d E =-.127609E-01

Electric field gradients (V/A^2)
---------------------------------------------------------------------
 ion       V_xx      V_yy      V_zz      V_xy      V_xz      V_yz
---------------------------------------------------------------------
   1      -0.000    -0.000     0.000    10.162    10.162    10.162
   2      -0.000     0.000     0.000   -10.158   -10.158    10.161
   3       0.000    -0.000     0.000   -10.158    10.161   -10.158
   4       0.000     0.000    -0.000    10.161   -10.158   -10.158
   5      -0.000    -0.000     0.000     0.003     0.003     0.003
   6      -0.000    -0.000     0.000     0.003     0.003     0.003
```

At Mo1, atom 1 of the table, the tensor's principal values are -5.68, -5.68 and 11.36 V/Å². As 1 V/Å² is 10²⁰ V/m², Vzz = 1.136×10²¹ V/m², and η = |-0.568 − (-0.568)|/1.136 = 0.00. Its coupling is C_Q = eQVzz/h = 0.02418 × (-22) × (1.136) = -0.604 MHz.

| Site | Atoms | Vzz (10²¹ V/m²) | η |
| --- | --- | --- | --- |
| Mo1 | 4 | +1.136 ± 0.896 | 0.00 ± <0.01 |
| Hf1 | 2 | +0.001 ± <0.001 | none |

| Site | Nucleus | C_Q (MHz) | Lines with no applied or hyperfine field (MHz) |
| --- | --- | --- | --- |
| Mo1 | ⁹⁵Mo | -0.604 ± 0.477 | 0.091, 0.181 |

## Hf, a competing phase

Within 0.02 Å its space group is P63/mmc, and its cell of 2 atoms has these vectors in Å, which fix x, y and z: a₁ = (3.1831, 0.0000, 0.0000); a₂ = (-1.5915, 2.7566, 0.0000); a₃ = (0.0000, 0.0000, 5.0246). Each atom's number in VASP's tables for this cell (a supercell has its own), its site and its fractional coordinates are:

```
  1 Hf1   0.33333 0.66667 0.25000
  2 Hf1   0.66667 0.33333 0.75000
```

| Site | Atoms in the cell | Neighbours (within 1.2 times either atom's nearest, as they are or scaled by covalent radii, with no atom but hydrogen between; a cation among anions lists only those) |
| --- | --- | --- |
| Hf1 | 2 | 12 Hf at 3.11–3.18 Å |

The main run is in r²SCAN, on a 15×15×8 mesh of k-points. Its settings, its last cycles and its gradients are:

```
ENCUT = 600
LASPH = True
EDIFF = 4e-07
ISMEAR = 0
SIGMA = 0.1
METAGGA = R2SCAN
LEFG = True

       N       E                     dE             d eps       ncg     rms          rms(c)
DAV:   6    -0.958231221954E+02   -0.13657E-04   -0.24734E-06  6120   0.128E-02    0.151E-01
DAV:   7    -0.958231187990E+02    0.33964E-05   -0.10675E-07  3388   0.223E-03    0.217E-02
DAV:   8    -0.958231184258E+02    0.37317E-06   -0.39394E-08  3040   0.171E-03
   1 F= -.95823118E+02 E0= -.95820161E+02  d E =-.591394E-02

Electric field gradients (V/A^2)
---------------------------------------------------------------------
 ion       V_xx      V_yy      V_zz      V_xy      V_xz      V_yz
---------------------------------------------------------------------
   1     -48.147   -48.148    96.296    -0.001    -0.000    -0.000
   2     -48.147   -48.148    96.296    -0.001    -0.000    -0.000
```

For an error bar it is repeated in LAK, on a 15×15×8 mesh of k-points. Its settings, its last cycles and its gradients are:

```
ENCUT = 600
LASPH = True
EDIFF = 4e-07
ISMEAR = 0
SIGMA = 0.1
METAGGA = LAK
LEFG = True

       N       E                     dE             d eps       ncg     rms          rms(c)
DAV:   8     0.925054249602E+02   -0.17444E-05   -0.22297E-07  3528   0.377E-03    0.195E-01
DAV:   9     0.925054239470E+02   -0.10132E-05   -0.41170E-07  3872   0.441E-03    0.935E-03
DAV:  10     0.925054235831E+02   -0.36395E-06   -0.24401E-08  2980   0.113E-03
   1 F= 0.92505424E+02 E0= 0.92508378E+02  d E =-.590814E-02

Electric field gradients (V/A^2)
---------------------------------------------------------------------
 ion       V_xx      V_yy      V_zz      V_xy      V_xz      V_yz
---------------------------------------------------------------------
   1     -43.121   -43.121    86.242    -0.001    -0.000    -0.000
   2     -43.121   -43.122    86.242    -0.001     0.000     0.000
```

At Hf1, atom 1 of the table, the tensor's principal values are -48.15, -48.15 and 96.30 V/Å². As 1 V/Å² is 10²⁰ V/m², Vzz = 9.630×10²¹ V/m², and η = |-4.815 − (-4.815)|/9.630 = 0.00. Its coupling is C_Q = eQVzz/h = 0.02418 × (3370) × (9.630) = 784.680 MHz.

| Site | Atoms | Vzz (10²¹ V/m²) | η |
| --- | --- | --- | --- |
| Hf1 | 2 | +9.630 ± 1.005 | 0.00 ± <0.01 |

| Site | Nucleus | C_Q (MHz) | Lines with no applied or hyperfine field (MHz) |
| --- | --- | --- | --- |
| Hf1 | ¹⁷⁷Hf | +784.7 ± 81.9 | 56.0, 112.1, 168.1 |

## Hf2Ga, a competing phase

Within 0.02 Å its space group is I4/mcm, and its cell of 6 atoms has these vectors in Å, which fix x, y and z: a₁ = (0.0000, 0.0000, -5.2637); a₂ = (3.3195, -3.3195, -2.6318); a₃ = (-3.3195, -3.3195, 2.6318). Each atom's number in VASP's tables for this cell (a supercell has its own), its site and its fractional coordinates are:

```
  1 Ga1   0.75000 0.00000 0.00000
  2 Ga1   0.25000 0.00000 0.00000
  3 Hf1   0.34577 0.80847 0.50000
  4 Hf1   0.15423 0.50000 0.80847
  5 Hf1   0.84577 0.50000 0.19153
  6 Hf1   0.65423 0.19153 0.50000
```

| Site | Atoms in the cell | Neighbours (within 1.2 times either atom's nearest, as they are or scaled by covalent radii, with no atom but hydrogen between; a cation among anions lists only those) |
| --- | --- | --- |
| Ga1 | 2 | 2 Ga at 2.63 Å; 8 Hf at 2.84 Å |
| Hf1 | 4 | 4 Ga at 2.84 Å; 7 Hf at 2.90–3.33 Å |

The main run is in r²SCAN, on a 10×9×9 mesh of k-points. Its settings, its last cycles and its gradients are:

```
ENCUT = 600
LASPH = True
EDIFF = 1.2e-06
ISMEAR = 0
SIGMA = 0.1
METAGGA = R2SCAN
LEFG = True

       N       E                     dE             d eps       ncg     rms          rms(c)
DAV:   8    -0.217385374148E+03   -0.27442E-05   -0.40048E-06 18744   0.912E-03    0.199E-02
DAV:   9    -0.217385372676E+03    0.14721E-05   -0.36570E-07 12220   0.677E-03    0.732E-03
DAV:  10    -0.217385372620E+03    0.55697E-07   -0.14163E-07 12204   0.375E-03
   1 F= -.21738537E+03 E0= -.21737303E+03  d E =-.246863E-01

Electric field gradients (V/A^2)
---------------------------------------------------------------------
 ion       V_xx      V_yy      V_zz      V_xy      V_xz      V_yz
---------------------------------------------------------------------
   1     -33.943   -33.948    67.891    -0.004    -0.021     0.004
   2     -33.943   -33.948    67.891    -0.004    -0.021     0.004
   3      55.923    55.924  -111.847   -84.044    -0.002    -0.002
   4      55.923    55.924  -111.847    84.048    -0.002    -0.002
   5      55.923    55.924  -111.847    84.048    -0.002    -0.002
   6      55.923    55.924  -111.847   -84.044    -0.002    -0.002
```

For an error bar it is repeated in LAK, on a 10×9×9 mesh of k-points. Its settings, its last cycles and its gradients are:

```
ENCUT = 600
LASPH = True
EDIFF = 1.2e-06
ISMEAR = 0
SIGMA = 0.1
METAGGA = LAK
LEFG = True

       N       E                     dE             d eps       ncg     rms          rms(c)
DAV:  13     0.209373967540E+03   -0.23207E-05   -0.71100E-08 12124   0.266E-03    0.823E-03
DAV:  14     0.209373965219E+03   -0.23212E-05   -0.47756E-08 12104   0.241E-03    0.233E-03
DAV:  15     0.209373965811E+03    0.59226E-06   -0.31783E-08 12076   0.129E-03
   1 F= 0.20937397E+03 E0= 0.20938580E+03  d E =-.236603E-01

Electric field gradients (V/A^2)
---------------------------------------------------------------------
 ion       V_xx      V_yy      V_zz      V_xy      V_xz      V_yz
---------------------------------------------------------------------
   1     -32.105   -32.111    64.216    -0.006    -0.023     0.005
   2     -32.105   -32.111    64.216    -0.006    -0.023     0.005
   3      56.072    56.073  -112.145   -71.780     0.000    -0.003
   4      56.072    56.073  -112.145    71.786     0.000    -0.003
   5      56.072    56.073  -112.145    71.786     0.000    -0.003
   6      56.072    56.073  -112.145   -71.780     0.000    -0.003
```

At Hf1, atom 3 of the table, the tensor's principal values are -28.12, -111.85 and 139.97 V/Å². As 1 V/Å² is 10²⁰ V/m², Vzz = 13.997×10²¹ V/m², and η = |-2.812 − (-11.185)|/13.997 = 0.60. Its coupling is C_Q = eQVzz/h = 0.02418 × (3370) × (13.997) = 1140.559 MHz.

| Site | Atoms | Vzz (10²¹ V/m²) | η |
| --- | --- | --- | --- |
| Ga1 | 2 | +6.789 ± 0.367 | 0.00 ± <0.01 |
| Hf1 | 4 | +13.997 ± 1.211 | 0.60 ± 0.16 |

| Site | Nucleus | C_Q (MHz) | Lines with no applied or hyperfine field (MHz) |
| --- | --- | --- | --- |
| Ga1 | ⁶⁹Ga | +28.07 ± 1.52 | 14.04 |
| Hf1 | ¹⁷⁷Hf | +1140.6 ± 98.7 | 151.1, 148.8, 235.2 |

## Pictures

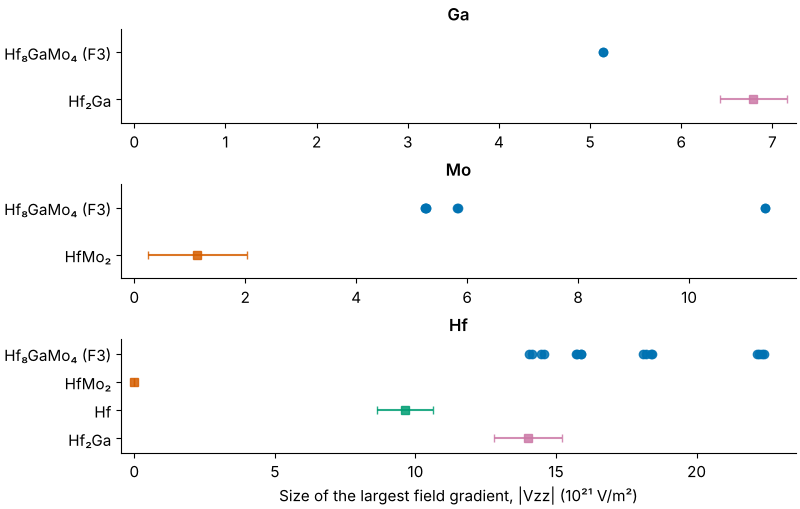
The size of the largest principal field gradient, |Vzz|, at each site of Hf8GaMo4 (F3), as circles, and of its competing phases, as squares, in VASP's r²SCAN. A bar is the change to LAK. Each element has its own scale.

## Wall times

Each is the whole time from the start to the converged result. Like runs can differ several times over from one machine to another.

```
VASP, r²SCAN, field gradients, Hf8GaMo4 (F3-1), 52 atoms, 600 eV, 5×4×4 k-points: 108.1 min on 60 virtual CPU cores (Intel(R) Xeon(R) Processor)
VASP, r²SCAN, field gradients, HfMo2, 6 atoms, 600 eV, 10×10×10 k-points: 1.5 min on 16 virtual CPU cores (AMD EPYC)
VASP, LAK, field gradients, HfMo2, 6 atoms, 600 eV, 10×10×10 k-points: 0.53 min on 16 virtual CPU cores (AMD EPYC)
VASP, r²SCAN, field gradients, Hf, 2 atoms, 600 eV, 15×15×8 k-points: 0.42 min on 16 virtual CPU cores (AMD EPYC)
VASP, LAK, field gradients, Hf, 2 atoms, 600 eV, 15×15×8 k-points: 0.50 min on 16 virtual CPU cores (AMD EPYC)
VASP, r²SCAN, field gradients, Hf2Ga, 6 atoms, 600 eV, 10×9×9 k-points: 3.7 min on 16 virtual CPU cores (AMD EPYC)
VASP, LAK, field gradients, Hf2Ga, 6 atoms, 600 eV, 10×9×9 k-points: 4.7 min on 16 virtual CPU cores (Intel(R) Xeon(R) Processor)
```

## Warnings and later runs

These are from the report's output for this calculation, and apply here too.

Warning: VASP freezes the atoms' inner shells, so their response is missing from its field gradients, and from their ±. In tests with a second program, our DFT code, freezing them usually left the gradients too small at Ga, often by more than such a ±. Any quadrupole coupling, splitting or resonance there would share that error.

Further known sources of error: the PAW files or their frozen cores.
